# Inelastic neutron scattering: Ti2Sn3S7O28, polymorph F2

The nominal charges in Ti2Sn3S7O28 are Ti +4, Sn +2, S +6 and O -2.

The phonons here are calculated in the learned interatomic potential that was used for the structure search.

A neutron that creates a phonon loses that phonon's energy, so the scattering at each momentum transfer Q maps the spectrum. For one mode of angular frequency ω and eigenvector e, the strength is |Σ b·exp(−Q·U·Q/2)·(Q·e)/√m|²·(n + 1)·ħ/(2ω). Σ runs over the primitive cell's N atoms, b is the natural element's coherent scattering length in pymatgen's table, U the atom's mean square displacement, m its mass and n the mode's occupation. The dynamical matrix is taken at Q with the atoms' positions in its phases, so e already holds the phase factor through which the atoms interfere. S(Q, E) is the sum of the strengths in an energy bin, averaged over the directions of Q, and divided by N and by the bin's width. Modes under 0.1 THz are left out.

Polymorph F2's values are those of ordering F2-1 (P1, 40 atoms) alone. It stands for 100% of the weight at 300 K, which is its own and that of any other orderings that weren't calculated and are assigned to it. It is periodic, so disorder among the sites isn't included.

## Polymorph F2

The phonons are the learned potential's, from a supercell of 2800 atoms. In each of 40 shells of Q, 0.25 1/Å thick, 100 vectors were drawn at random. The table gives S(Q, E) in thousandths of fm² per meV and atom, averaged over ranges of Q in 1/Å. Empty rows are skipped. Below the optical modes the scattering comes from few of the vectors, and is the least sure. Warming fills the low modes, but its thermal factor also weakens every one-phonon line, so the warm spectrum can lie under the cold one at high energies.

| Energy (meV) | 20 K, Q 0 to 2 | 20 K, Q 2 to 4 | 20 K, Q 4 to 6 | 20 K, Q 6 to 8 | 20 K, Q 8 to 10 | 300 K, Q 2 to 10 |
| --- | --- | --- | --- | --- | --- | --- |
| 0.0 to 2.6 | 1.2 | 10.6 | 29.4 | 62.4 | 84.8 | 237.7 |
| 2.6 to 5.2 | 2.8 | 29.0 | 79.6 | 122.9 | 201.3 | 294.1 |
| 5.2 to 7.8 | 5.0 | 44.5 | 123.7 | 182.1 | 259.3 | 246.4 |
| 7.8 to 10.4 | 4.1 | 36.1 | 94.4 | 145.3 | 215.2 | 164.2 |
| 10.4 to 13.0 | 4.1 | 37.9 | 92.7 | 148.7 | 214.7 | 134.0 |
| 13.0 to 15.6 | 3.4 | 31.9 | 81.0 | 126.5 | 190.3 | 110.4 |
| 15.6 to 18.2 | 2.2 | 22.1 | 55.6 | 84.6 | 131.7 | 71.5 |
| 18.2 to 20.8 | 2.2 | 21.5 | 53.2 | 85.5 | 130.3 | 66.0 |
| 20.8 to 23.4 | 2.1 | 22.0 | 54.7 | 87.1 | 132.8 | 64.7 |
| 23.4 to 26.0 | 1.7 | 15.6 | 39.9 | 65.5 | 101.6 | 46.6 |
| 26.0 to 28.6 | 1.2 | 10.1 | 24.5 | 40.1 | 59.9 | 26.9 |
| 28.6 to 31.2 | 1.5 | 12.3 | 30.3 | 52.3 | 80.4 | 33.3 |
| 31.2 to 33.8 | 1.5 | 13.1 | 31.0 | 53.3 | 77.2 | 32.2 |
| 33.8 to 36.4 | 0.3 | 2.9 | 7.6 | 12.2 | 19.8 | 7.8 |
| 36.4 to 39.0 | 0.9 | 6.4 | 16.1 | 26.5 | 42.2 | 15.8 |
| 39.0 to 41.6 | 0.9 | 6.4 | 16.1 | 26.5 | 38.2 | 15.1 |
| 41.6 to 44.2 | 0.3 | 2.2 | 5.6 | 9.9 | 13.7 | 5.0 |
| 44.2 to 46.8 | 0.6 | 3.7 | 8.9 | 15.6 | 23.2 | 8.0 |
| 46.8 to 49.4 | 0.3 | 1.3 | 3.6 | 6.1 | 9.8 | 3.3 |
| 49.4 to 52.0 | 0.1 | 0.5 | 1.3 | 2.4 | 3.5 | 1.3 |
| 52.0 to 54.6 | 1.1 | 6.6 | 18.3 | 32.2 | 43.5 | 13.6 |
| 54.6 to 57.2 | 0.8 | 4.5 | 12.7 | 21.7 | 30.9 | 9.1 |
| 57.2 to 59.8 | 1.2 | 6.4 | 17.0 | 30.0 | 43.7 | 13.7 |
| 59.8 to 62.4 | 1.0 | 4.7 | 12.9 | 23.0 | 32.4 | 10.5 |
| 62.4 to 64.9 | 0.2 | 0.9 | 2.6 | 4.4 | 6.1 | 2.2 |
| 64.9 to 67.5 | 0.7 | 2.9 | 7.7 | 13.4 | 19.1 | 5.1 |
| 72.7 to 75.3 | 1.3 | 5.3 | 19.0 | 30.6 | 46.2 | 13.6 |
| 75.3 to 77.9 | 0.5 | 2.2 | 7.9 | 12.1 | 19.0 | 5.3 |
| 77.9 to 80.5 | 0.5 | 2.6 | 8.7 | 14.6 | 21.6 | 6.2 |
| 80.5 to 83.1 | 0.7 | 3.7 | 12.6 | 20.4 | 30.7 | 9.3 |
| 83.1 to 85.7 | 0.8 | 3.5 | 12.1 | 19.7 | 29.0 | 9.1 |
| 103.9 to 106.5 | 0.2 | 1.6 | 4.2 | 8.1 | 11.3 | 4.0 |
| 106.5 to 109.1 | 0.0 | 0.3 | 0.8 | 1.5 | 2.3 | 0.8 |
| 116.9 to 119.5 | 0.1 | 0.9 | 1.6 | 3.5 | 4.6 | 1.5 |
| 119.5 to 122.1 | 0.0 | 0.0 | 0.1 | 0.2 | 0.2 | 0.1 |
| 122.1 to 124.7 | 0.1 | 0.9 | 1.7 | 4.0 | 5.1 | 1.7 |
| 124.7 to 127.3 | 0.5 | 2.0 | 5.2 | 10.5 | 13.9 | 4.3 |
| 127.3 to 129.9 | 0.4 | 1.5 | 3.7 | 7.9 | 10.4 | 3.4 |
| 129.9 to 132.5 | 0.7 | 2.7 | 6.7 | 13.9 | 17.9 | 5.9 |
| 132.5 to 135.1 | 0.3 | 1.7 | 3.9 | 8.8 | 10.2 | 3.5 |
| 135.1 to 137.7 | 0.2 | 1.4 | 2.5 | 5.5 | 7.3 | 2.3 |
| 137.7 to 140.3 | 0.1 | 0.6 | 1.1 | 2.8 | 3.2 | 1.1 |
| 140.3 to 142.9 | 0.1 | 0.8 | 1.4 | 3.2 | 3.9 | 1.3 |
| 142.9 to 145.5 | 0.2 | 1.3 | 2.5 | 5.3 | 6.5 | 1.5 |
| 145.5 to 148.1 | 0.1 | 0.4 | 0.7 | 1.4 | 1.8 | 0.6 |
| 148.1 to 150.7 | 0.1 | 1.1 | 1.6 | 3.5 | 4.9 | 1.6 |
| 150.7 to 153.3 | 0.1 | 0.7 | 1.2 | 2.4 | 3.5 | 1.1 |
| 153.3 to 155.9 | 0.1 | 0.8 | 1.1 | 2.8 | 3.6 | 1.2 |
| 155.9 to 158.5 | 0.0 | 0.1 | 0.2 | 0.6 | 0.8 | 0.2 |
| 161.1 to 163.7 | 0.1 | 0.7 | 0.9 | 2.0 | 2.6 | 0.8 |
| 163.7 to 166.3 | 0.1 | 1.1 | 1.6 | 3.5 | 4.7 | 1.2 |
| 166.3 to 168.9 | 0.1 | 0.9 | 1.3 | 2.9 | 3.3 | 0.8 |
| 168.9 to 171.5 | 0.0 | 0.0 | 0.1 | 0.2 | 0.3 | 0.1 |

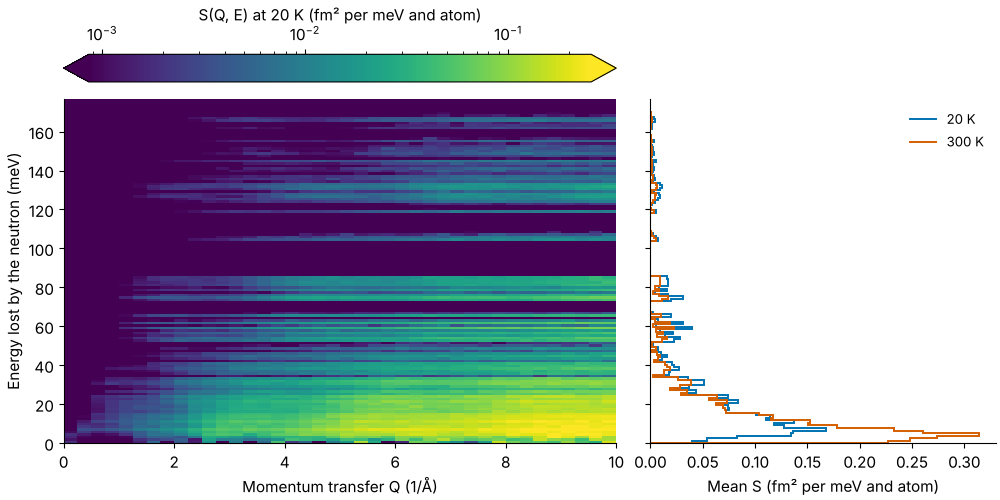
The coherent one-phonon scattering by a powder of F2 at 20 K (left, on a logarithmic scale), and its mean over Q from 2 to 10 1/Å at two temperatures (right). The speckle comes from sampling 100 vectors in each shell of Q.

These are the peaks of the mean spectrum at 20 K. A peak is a bin, 1.30 meV wide, that stands over three combined standard errors above the dip between it and any higher one. The search starts after the first bin that lies wholly above 0.1 THz, and at most the ten highest are listed.

| Energy (meV) | THz | S (fm² per meV and atom) | Standard error of S over ten batches of directions |
| --- | --- | --- | --- |
| 7.1 | 1.73 | 0.1682 | ±0.0022 |
| 11.0 | 2.67 | 0.1369 | ±0.0015 |
| 21.4 | 5.18 | 0.0841 | ±0.0009 |
| 24.0 | 5.81 | 0.0745 | ±0.0005 |
| 26.6 | 6.44 | 0.0433 | ±0.0007 |
| 31.8 | 7.70 | 0.0515 | ±0.0006 |
| 53.9 | 13.03 | 0.0282 | ±0.0006 |
| 59.1 | 14.29 | 0.0393 | ±0.0004 |
| 61.7 | 14.92 | 0.0314 | ±0.0003 |
| 74.7 | 18.06 | 0.0309 | ±0.0003 |

## Limits

As a test, six supercells were drawn from the harmonic phonons' own distribution of displacements, with zero-point motion. This is the rms force that the harmonic constants miss in them, as a share of the whole, at the first of 100, 300 and 600 K where it passes 40%. The test's supercell is smaller than the phonons', and has harmonic constants of its own. A large share need not shift an element's mean frequency much.

| T (K) | All atoms of F2 | O | S | Ti | Sn |
| --- | --- | --- | --- | --- | --- |
| 600 | 53% | 57% | 49% | 31% | 36% |

The bars cover the sampling alone. Incoherent scattering, absorption, scattering by several phonons and the modes' widths are left out, as is which Q and E an instrument can reach. With the force constants interpolated between the supercell's own wave vectors, F2 has imaginary modes down to 0.48i THz, which are left out of any sum that meets them. At q = (−1/29, 2/29, 7/29) in the conventional cell's reciprocal axes, interpolation gives 0.48i THz, and a supercell that holds that wave vector gives 0.41 THz. So that mode is an artefact of the interpolation. False softness tends to overstate the atoms' thermal motion, and makes other values that hang on the lowest modes less sure. In F2 53% of the rms force at 600 K isn't harmonic, so its values at that temperature and above are rough. No separate long-range electric term is added to the phonons, so the splitting of longitudinal from transverse optical modes is missing at Γ and rough near it.

Further known sources of error: the cell's limited size.
